# Isotope shifts of the vibrations: Na3LiGa2Cu3Ag3I12, polymorph S123

The nominal charges in Na3LiGa2Cu3Ag3I12 are Na +1, Li +1, Ga +1, Cu +1, Ag +1 and I -1.

The modes are from r²SCAN+rVV10, in our DFT code.

Changing an isotope changes the masses and leaves the force constants alone, so the shifts show which atoms each line belongs to. The dynamical matrix was built again from the force constants that were calculated for the vibrations at Γ, with each of the elements below in turn given another mass, and modes were paired by the overlap of their eigenvectors. A star marks a pair whose squared overlap is under 0.7, where the new mass mixes neighbouring modes and the shift means little. The masses are physical constants.

| Element | Usual mass (amu) | Substituted mass (amu) |
| --- | --- | --- |
| Li | 6.940 | 6.015 |
| Cu | 63.546 | 64.928 |
| Ga | 69.723 | 70.925 |
| Ag | 107.868 | 108.905 |

| cm⁻¹ | Symmetry | Li's share (%), and shift with ⁶Li (cm⁻¹) | Cu's share (%), and shift with ⁶⁵Cu (cm⁻¹) | Ga's share (%), and shift with ⁷¹Ga (cm⁻¹) | Ag's share (%), and shift with ¹⁰⁹Ag (cm⁻¹) |
| --- | --- | --- | --- | --- | --- |
| 10.8 | A′ | 0, 0.00 | 8, -0.01 | 68, -0.06 | 8, 0.00 |
| 12.4 | A″ | 0, 0.00 | 7, -0.01 | 52, -0.05 | 11, -0.01 |
| 14.0 | A′ | 0, 0.00 | 2, 0.00 | 65, -0.08 | 5, 0.00 |
| 16.0 | A″ | 0, 0.00 | 5, -0.01 | 11, -0.02 | 18, -0.01 |
| 17.1 | A′ | 0, 0.00 | 8, -0.01 | 11, -0.02 | 24, -0.02 |
| 18.4 | A″ | 0, 0.00 | 13, -0.03 | 29, -0.04 | 3, 0.00 |
| 21.6 | A′ | 0, 0.00 | 5, -0.01 | 29, -0.05 | 9, -0.01 |
| 25.9 | A′ | 0, 0.00 | 3, -0.01 | 28, -0.06 | 36, -0.05 |
| 26.0 | A″ | 0, 0.00 | 3, -0.01 | 0, 0.00 | 69, -0.09 |
| 26.6 | A′ | 0, 0.00 | 2, -0.01 | 9, -0.02 | 65, -0.08 |
| 27.1 | A″ | 0, 0.00 | 6, -0.02 | 7, -0.02 | 31, -0.04 |
| 28.5 | A″ | 0, 0.00 | 1, 0.00 | 77, -0.19 | 4, -0.01 |
| 30.2 | A′ | 0, 0.00 | 7, -0.02 | 4, -0.01 | 36, -0.05 |
| 30.9 | A′ | 0, 0.00 | 14, -0.05 | 13, -0.03 | 37, -0.05 |
| 31.1 | A″ | 1, 0.02 | 10, -0.03 | 10, -0.02 | 15, -0.02 |
| 32.2 | A″ | 0, 0.00 | 7, -0.02 | 0, 0.00 | 55, -0.09 |
| 32.4 | A′ | 0, 0.00 | 6, -0.02 | 10, -0.03 | 44, -0.07 |
| 33.5 | A″ | 0, 0.00 | 2, -0.01 | 1, 0.00 | 48, -0.08 |
| 33.9 | A″ | 2, 0.05 | 1, 0.00 | 1, 0.00 | 31, -0.05 |
| 34.3 | A′ | 0, 0.00 | 6, -0.02 | 37, -0.11 | 32, -0.05 |
| 34.6 | A′ | 0, 0.00 | 4, -0.01 | 7, -0.02 | 45, -0.07 |
| 36.8 | A′ | 0, 0.00 | 10, -0.04 | 26, -0.08 | 21, -0.04 |
| 38.1 | A′ | 0, 0.00 | 8, -0.03 | 9, -0.03 | 11, -0.02 |
| 38.8 | A″ | 0, 0.00 | 14, -0.06 | 2, -0.01 | 5, -0.01 |
| 40.0 | A′ | 0, 0.00 | 39, -0.17 | 10, -0.03 | 3, -0.01 |
| 40.7 | A′ | 0, 0.01 | 4, -0.02 | 3, -0.01 | 24, -0.05 |
| 40.9 | A″ | 0, 0.00 | 3, -0.01 | 2, -0.01 | 5, -0.01 |
| 41.6 | A″ | 0, 0.00 | 9, -0.04 | 3, -0.01 | 29, -0.06 |
| 41.7 | A′ | 0, 0.01 | 3, -0.02 | 1, 0.00 | 39, -0.08 |
| 43.3 | A′ | 0, 0.00 | 0, 0.00 | 0, 0.00 | 1, 0.00 |
| 43.5 | A″ | 0, 0.01 | 11, -0.05 | 5, -0.02 | 28, -0.06 |
| 44.2 | A″ | 0, 0.00 | 14, -0.07 | 11, -0.04 | 8, -0.02 |
| 45.1 | A″ | 0, 0.00 | 5, -0.02 | 0, 0.00 | 7, -0.01 |
| 45.7 | A″ | 0, 0.00 | 5, -0.03 | 11, -0.04 | 28, -0.06 |
| 46.8 | A′ | 1, 0.02 | 17, -0.09 | 3, -0.01 | 21, -0.05 |
| 46.9 | A″ | 0, 0.01 | 33, -0.17 | 0, 0.00 | 6, -0.01 |
| 49.1 | A′ | 0, 0.00 | 47, -0.25 | 1, 0.00 | 4, -0.01 |
| 49.8 | A′ | 0, 0.00 | 6, -0.03 | 3, -0.01 | 33, -0.08 |
| 50.8 | A″ | 0, 0.00 | 4, -0.03 | 13, -0.06 | 3, -0.01 |
| 51.1 | A′ | 0, 0.00 | 1, -0.01 | 8, -0.04 | 14, -0.03 |
| 52.1 | A′ | 2, 0.06 | 4, -0.02 | 0, 0.00 | 5, -0.01 |
| 52.3 | A″ | 0, 0.01 | 8, -0.05 | 9, -0.04 | 7, -0.02 |
| 52.6 | A″ | 0, 0.01 | 7, -0.04 | 4, -0.02 | 9, -0.02 |
| 53.4 | A′ | 1, 0.02 | 3, -0.02 | 4, -0.02 | 3, -0.01 |
| 54.7 | A′ | 0, 0.02 | 6, -0.03 | 1, -0.01 | 4, -0.01 |
| 56.4 | A′ | 0, 0.00 | 6, -0.04 | 27, -0.13 | 6, -0.02 |
| 56.6 | A″ | 0, 0.00 | 5, -0.03 | 10, -0.05 | 7, -0.02 |
| 57.6 | A′ | 0, 0.01 | 3, -0.02 | 4, -0.02 | 4, -0.01 |
| 57.6 | A″ | 0, 0.00 | 18, -0.11 | 5, -0.03 | 4, -0.01 |
| 59.1 | A′ | 0, 0.00 | 12, -0.08 | 11, -0.05 | 7, -0.02 |
| 59.3 | A″ | 0, 0.00 | 3, -0.02 | 3, -0.02 | 10, -0.03 |
| 60.1 | A′ | 0, 0.01 | 6, -0.04 | 22, -0.11 | 4, -0.01 |
| 61.5 | A′ | 0, 0.01 | 5, -0.03 | 4, -0.02 | 6, -0.02 |
| 62.2 | A″ | 1, 0.02 | 13, -0.09 | 6, -0.03 | 3, -0.01 |
| 62.8 | A′ | 0, 0.00 | 17, -0.12 | 3, -0.02 | 12, -0.04 |
| 63.6 | A′ | 0, 0.01 | 25, -0.17 | 12, -0.07 | 3, -0.01 |
| 63.9 | A″ | 0, 0.00 | 4, -0.03 | 18, -0.09 | 1, 0.00 |
| 64.4 | A′ | 4, 0.15 | 3, -0.02 | 0, 0.00 | 7, -0.02 |
| 66.3 | A′ | 0, 0.01 | 17, -0.12 | 5, -0.03 | 17, -0.06 |
| 67.4 | A′ | 0, 0.01 | 3, -0.02 | 30, -0.17 | 12, -0.04 |
| 67.8 | A″ | 0, 0.00 | 21, -0.16 | 2, -0.01 | 15, -0.05 |
| 70.5 | A′ | 0, 0.02 | 1, -0.01 | 0, 0.00 | 2, -0.01 |
| 71.5 | A′ | 0, 0.01 | 12, -0.09 | 1, -0.01 | 3, -0.01 |
| 72.7 | A″ | 0, 0.00 | 1, -0.01 | 19, -0.12 | 16, -0.06 |
| 74.9 | A″ | 0, 0.01 | 3, -0.03 | 0, 0.00 | 37, -0.13 |
| 75.8 | A″ | 0, 0.00 | 0, 0.00 | 4, -0.03 | 4, -0.01 |
| 77.2 | A′ | 0, 0.00 | 10, -0.09 | 3, -0.02 | 16, -0.06 |
| 80.3 | A″ | 0, 0.00 | 1, -0.01 | 60, -0.41 | 3, -0.01 |
| 81.6 | A′ | 0, 0.01 | 13, -0.12 | 0, 0.00 | 15, -0.06 |
| 82.2 | A″ | 0, 0.00 | 0, 0.00 | 18, -0.13 | 28, -0.11 |
| 84.3 | A′ | 0, 0.00 | 2, -0.02 | 2, -0.01 | 18, -0.07 |
| 87.7 | A′ | 0, 0.00 | 18, -0.18 | 1, -0.01 | 30, -0.13 |
| 88.7 | A″ | 0, 0.00 | 1, -0.01 | 25, -0.18 | 26, -0.11 |
| 89.0 | A′ | 0, 0.00 | 3, -0.03 | 7, -0.06 | 13, -0.06 |
| 89.6 | A″ | 0, 0.01 | 6, -0.06 | 1, -0.01 | 33, -0.14 |
| 89.7 | A′ | 0, 0.01 | 5, -0.04 | 6, -0.04 | 15, -0.06 |
| 90.8 | A′ | 0, 0.01 | 5, -0.05 | 0, 0.00 | 20, -0.09 |
| 92.1 | A′ | 0, 0.01 | 4, -0.04 | 0, 0.00 | 26, -0.11 |
| 92.8 | A′ | 0, 0.01 | 11, -0.11 | 1, 0.00 | 34, -0.15 |
| 94.2 | A′ | 0, 0.01 | 15, -0.15 | 0, 0.00 | 21, -0.09 |
| 96.1 | A″ | 0, 0.00 | 2, -0.04 | 0, 0.00 | 13, -0.06 |
| 96.5 | A′ | 0, 0.00 | 2, -0.02 | 5, -0.04 | 10, -0.05 |
| 96.6 | A″ | 0, 0.00 | 16, -0.16 | 0, 0.00 | 10, -0.04 |
| 97.0 | A′ | 0, 0.00 | 1, -0.01 | 2, -0.02 | 23, -0.11 |
| 101.1 | A″ | 0, 0.00 | 2, -0.02 | 2, -0.02 | 30, -0.15 |
| 102.4 | A″ | 0, 0.00 | 4, -0.04 | 0, 0.00 | 38, -0.19 |
| 105.6 | A″ | 0, 0.00 | 16, -0.18 | 1, -0.01 | 35, -0.18 |
| 105.9 | A′ | 0, 0.01 | 18, -0.21 | 3, -0.03 | 29, -0.15 |
| 108.4 | A′ | 0, 0.01 | 37, -0.54 | 22, -0.29 | 5, -0.03 |
| 109.2 | A′ | 0, 0.00 | 26, -0.20 | 36, -0.24 | 3, -0.02 |
| 111.1 | A′ | 0, 0.02 | 10, -0.12 | 26, -0.26 | 17, -0.09 |
| 115.6 | A′ | 0, 0.02 | 13, -0.17 | 24, -0.23 | 18, -0.10 |
| 117.0 | A′ | 0, 0.00 | 5, -0.07 | 0, 0.00 | 10, -0.05 |
| 120.2 | A′ | 0, 0.00 | 9, -0.11 | 0, 0.00 | 10, -0.06 |
| 122.4 | A″ | 0, 0.03 | 13, -0.16 | 0, 0.00 | 5, -0.03 |
| 122.8 | A″ | 0, 0.00 | 53, -0.71 | 0, 0.00 | 1, 0.00 |
| 123.4 | A′ | 0, 0.01 | 19, -0.26 | 0, 0.00 | 10, -0.06 |
| 125.6 | A″ | 0, 0.00 | 6, -0.08 | 1, -0.01 | 31, -0.19 |
| 125.8 | A″ | 0, 0.00 | 0, 0.00 | 0, 0.00 | 0, 0.00 |
| 127.2 | A″ | 0, 0.00 | 0, 0.00 | 0, 0.00 | 0, 0.00 |
| 129.6 | A′ | 1, 0.02 | 24, -0.34 | 0, 0.00 | 1, -0.01 |
| 130.6 | A′ | 1, 0.01 | 42, -0.57 | 2, -0.02 | 4, -0.02 |
| 132.5 | A″ | 0, 0.00 | 0, 0.00 | 32, -0.61* | 1, 0.00 |
| 132.8 | A″ | 0, 0.00 | 0, 0.00 | 32, -0.12* | 1, 0.00 |
| 133.0 | A′ | 94, 9.62 | 1, -0.01 | 0, 0.00 | 0, 0.00 |
| 134.3 | A′ | 1, 0.04 | 44, -0.64 | 10, -0.13 | 1, 0.00 |
| 135.8 | A″ | 0, 0.00 | 2, -0.05 | 2, -0.02 | 0, 0.00 |
| 136.0 | A′ | 51, 1.55* | 4, -0.18* | 7, -0.12 | 0, 0.00 |
| 136.6 | A′ | 6, -0.08 | 42, -0.51* | 5, -0.07 | 1, 0.00 |
| 136.9 | A″ | 0, 0.00 | 54, -0.78 | 1, -0.01 | 2, -0.01 |
| 137.2 | A″ | 0, 0.01 | 52, -0.73 | 0, 0.00 | 1, -0.01 |
| 137.7 | A′ | 0, 0.04 | 11, -0.14 | 35, -0.40 | 0, 0.00 |
| 138.1 | A′ | 3, 0.04 | 8, 0.07* | 7, -0.04 | 0, 0.00 |
| 138.4 | A′ | 6, 0.10* | 33, -0.73* | 2, -0.02 | 0, 0.00 |
| 138.8 | A′ | 15, 4.33* | 10, -0.06 | 2, -0.02 | 0, 0.00 |
| 140.4 | A″ | 0, 0.00 | 54, -0.81 | 0, 0.00 | 0, 0.00 |
| 140.9 | A″ | 0, 0.01 | 0, 0.00 | 0, 0.00 | 0, 0.00 |
| 141.0 | A′ | 1, -0.24 | 0, 0.00 | 0, 0.00 | 0, 0.00 |
| 141.5 | A′ | 0, -0.06 | 54, -0.81 | 1, -0.01 | 0, 0.00 |
| 142.0 | A″ | 1, 0.04 | 0, 0.00 | 0, 0.00 | 0, 0.00 |
| 142.7 | A″ | 0, 0.00 | 0, 0.00 | 0, 0.00 | 0, 0.00 |
| 143.5 | A′ | 0, 0.08 | 0, -0.01 | 0, -0.01 | 0, 0.00 |
| 144.6 | A′ | 1, 0.32 | 2, 0.02 | 1, -0.01 | 0, 0.00 |
| 145.1 | A′ | 0, 0.01 | 46, -0.76 | 0, 0.00 | 0, 0.00 |
| 145.7 | A′ | 2, 0.31 | 52, -0.81 | 0, 0.00 | 5, -0.04 |
| 146.6 | A′ | 0, 0.05 | 0, 0.00 | 0, 0.00 | 0, 0.00 |
| 146.7 | A″ | 1, 0.06 | 15, -0.33* | 0, 0.00 | 0, 0.00 |
| 147.3 | A″ | 0, 0.00 | 59, -0.91* | 0, 0.00 | 1, -0.01 |
| 147.8 | A″ | 0, 0.02 | 53, -0.82 | 0, 0.00 | 5, -0.03 |
| 148.3 | A′ | 11, 3.34* | 2, -0.05 | 1, -0.01 | 1, -0.01 |
| 149.1 | A′ | 0, -0.01 | 50, -0.80 | 1, -0.01 | 0, 0.00 |
| 149.5 | A″ | 1, 0.06 | 42, -0.60 | 0, 0.00 | 3, -0.02 |
| 150.0 | A′ | 0, -0.03 | 50, -0.79 | 1, -0.01 | 3, -0.02 |
| 151.1 | A′ | 0, -0.31* | 51, -0.81 | 0, 0.00 | 0, 0.00 |
| 155.0 | A′ | 4, 0.37 | 0, -0.01 | 0, 0.00 | 0, 0.00 |
| 161.0 | A′ | 5, 0.72 | 3, -0.05 | 1, -0.01 | 1, 0.00 |
| 166.0 | A′ | 91, 11.40 | 0, 0.00 | 0, 0.00 | 0, 0.00 |
| 169.8 | A′ | 1, 0.11 | 2, -0.04 | 1, -0.02 | 1, 0.00 |
| 182.7 | A″ | 96, 12.97 | 0, 0.00 | 0, 0.00 | 0, 0.00 |
| 227.5 | A″ | 95, 16.15 | 1, -0.02 | 0, 0.00 | 0, 0.00 |
| 233.0 | A′ | 92, 15.95 | 0, 0.00 | 0, 0.00 | 0, 0.00 |

For a small change of mass, or a mode that the element dominates, and unless the mode mixes with a near one of its own symmetry, a shift is close to ω[√(1 − s(1 − m/m′)) − 1], where m and m′ are the two masses and s is the element's share of the kinetic energy. That is exact for a diatomic molecule, and for any mode to first order in the change of mass. For the mode at 228 cm⁻¹ (A″) with ⁶Li that is 227.5 × [√(1 − 0.954 × -0.1538) − 1] = 16.11 cm⁻¹, against 16.15 from the whole matrix. The shifts are harmonic, and leave out the change of volume and the disorder of a mixture of isotopes.

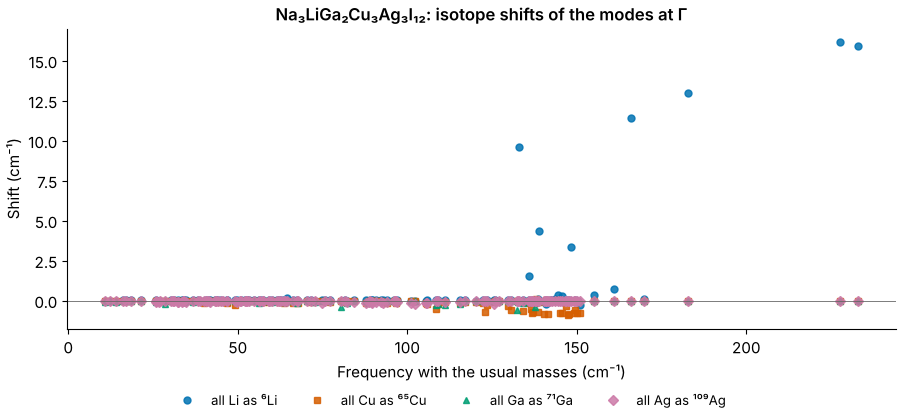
How far each real mode at Γ of polymorph S123 of Na3LiGa2Cu3Ag3I12 moves when all atoms of one element are given another isotope's mass.
